# Growing a film: the amorphous limit and substrates: Hg3Bi5Cl28, polymorph S370

The nominal charges in Hg3Bi5Cl28 are Hg +1, Bi +5 and Cl -1.

Five copies of S1, of 108 atoms each, were melted in the learned potential at 1200 K, which is superheated and no melting point, and held there for 8 ps. Each liquid was relaxed as it stood, and also cooled from 900 to 240 K at 20.6 K/ps and then relaxed.

To melt it, the crystal was expanded and heated in steps. The slowest element's mean square displacement in each step, as the median of the five, and then in each held liquid over its second half:
```
1200 K  5.16 Å²
in the liquids: 8.2 5.6 8.3 5.8 8.9 Å²
```

Energies in meV/atom at 0 K. Strongest Bragg peak (S1 has 0.39; above 0.5 not counted as a glass, a test that a recrystallised sample would pass here). Share of the nominal anions bonded to another one.
```
melt  quench   E - E(S1)  V/V(S1)  Bragg peak  paired anions
   1  at once      +18.2     1.08        0.14           0.26
   2  at once      +13.8     1.06        0.16           0.26
   3  at once      +21.4     1.07        0.13           0.26
   4  at once      +11.7     1.06        0.16           0.26
   5  at once      +13.3     1.05        0.14           0.26
   1  cooled        +6.6     1.09        0.14           0.24
   2  cooled        +6.9     1.09        0.12           0.26
   3  cooled       +15.0     1.08        0.12           0.26
   4  cooled       +14.1     1.11        0.12           0.26
   5  cooled        +9.5     1.12        0.13           0.24
at once: 5 glasses, lowest +11.7, mean +15.7, standard deviation 4.0
cooled: 5 glasses, lowest +6.6, mean +10.4, standard deviation 3.9
```

The samples are small and were cooled in picoseconds, so a real amorphous film would lie lower, and the limit is an upper bound. The standard deviation is between melts, and leaves out the error of the potential. Only lattices were compared, with nothing calculated of the interface or of reactions at it. Matches in large cells often arise by chance.

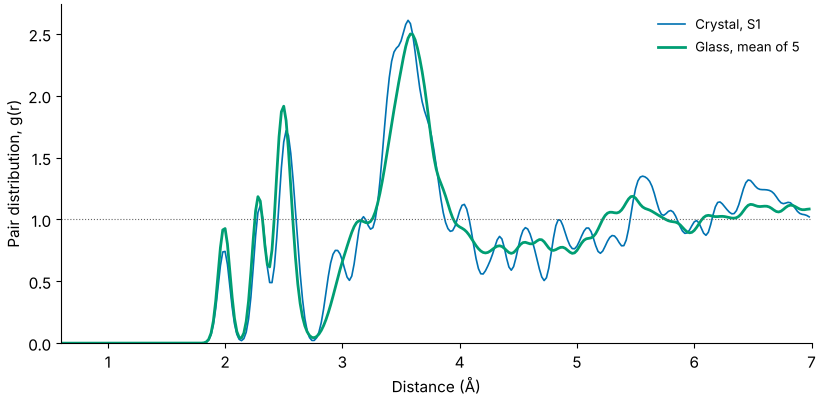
The pair distribution of all atoms in S1 and in the cooled glasses, broadened by 0.05 Å.

Each close polymorph's matches follow. Planes are indexed in the conventional cell on the first line, and a positive strain stretches the film.

```
S370: P1, a b c 10.412 10.430 10.541, angles 66.0 75.0 79.1, from DFT
substrate  face        film plane  cells, film:substrate  area (Å²)  film's strains (%)
MgO        (1 1 1)     (0 1 0)                      1:14      106.3  +1.84 -1.60
substrates that match: 1 of 29
```

```
F1: P1, a b c 7.995 9.539 14.633, angles 75.5 84.8 67.3, from DFT, at this ordering's positions with shared sites taken as one
substrates that match: 0 of 29
```

```
F2: P1, a b c 8.013 9.785 14.266, angles 101.3 97.8 112.7, from DFT, at this ordering's positions with shared sites taken as one
substrate  face        film plane  cells, film:substrate  area (Å²)  film's strains (%)
LiF        (0 0 1)     (0 1 0)                      1:14      110.7  -0.66 -1.60
substrates that match: 1 of 29
```

```
S94: P1, a b c 8.076 9.638 14.477, angles 74.3 85.5 66.2, from DFT
substrates that match: 0 of 29
```

```
S34: P1, a b c 8.080 9.758 14.317, angles 103.0 97.2 113.0, from DFT
substrate  face        film plane  cells, film:substrate  area (Å²)  film's strains (%)
LiF        (0 0 1)     (0 1 0)                      1:14      110.7  -0.97 -2.58
substrates that match: 1 of 29
```

```
S72: P1, a b c 8.115 9.857 14.703, angles 70.8 82.2 65.7, from DFT
substrates that match: 0 of 29
```

```
F3: P1, a b c 8.024 9.183 15.065, angles 81.9 78.8 64.6, from DFT, at this ordering's positions with shared sites taken as one
substrate  face        film plane  cells, film:substrate  area (Å²)  film's strains (%)
MgO        (1 1 1)     (0 1 0)                      1:15      113.8  -1.58 -2.45
substrates that match: 1 of 29
```

```
S31: P1, a b c 8.063 9.836 14.183, angles 76.5 88.5 66.2, from DFT
substrate  face        film plane  cells, film:substrate  area (Å²)  film's strains (%)
SiC        (0 0 0 1)   (0 1 0)                      1:14      114.6  +1.62 -1.38
AlN        (0 0 0 1)   (0 1 0)                      1:14      116.6  +2.53 -0.50
Al2O3      (0 0 0 1)   (0 1 0)                       1:6      117.2  +2.79 -0.25
substrates that match: 3 of 29
```

```
S60: P1, a b c 8.068 9.860 14.307, angles 74.6 88.8 66.1, from DFT
substrate  face        film plane  cells, film:substrate  area (Å²)  film's strains (%)
SiC        (0 0 0 1)   (0 1 0)                      1:14      114.6  +1.25 -1.94
AlN        (0 0 0 1)   (0 1 0)                      1:14      116.6  +2.16 -1.07
Al2O3      (0 0 0 1)   (0 1 0)                       1:6      117.2  +2.41 -0.82
substrates that match: 3 of 29
```

```
S61: P1, a b c 8.096 8.935 16.051, angles 75.0 79.3 64.8, from DFT
substrate  face        film plane  cells, film:substrate  area (Å²)  film's strains (%)
Ge         (0 0 1)     (0 0 1)                       1:4       63.9  +0.33 -2.62
GaAs       (0 0 1)     (0 0 1)                       1:4       63.8  +0.25 -2.70
substrates that match: 2 of 29
```

```
S486: P1, a b c 10.144 10.552 10.830, angles 80.2 66.4 73.0, from DFT
substrate  face        film plane  cells, film:substrate  area (Å²)  film's strains (%)
Au         (1 1 1)     (0 0 1)                      1:14      102.1  +2.68 -2.91
Ge         (1 1 1)     (1 0 0)                       1:8      110.7  +1.13 -2.75
GaAs       (1 1 1)     (1 0 0)                       1:8      110.6  +1.04 -2.83
substrates that match: 3 of 29
```

```
S707: P1, a b c 10.244 10.472 10.708, angles 80.7 66.6 72.9, from DFT
substrate  face        film plane  cells, film:substrate  area (Å²)  film's strains (%)
GaAs       (1 1 1)     (1 0 0)                       1:8      110.6  +1.43 -1.50
Ge         (1 1 1)     (1 0 0)                       1:8      110.7  +1.52 -1.42
substrates that match: 2 of 29
```

```
S862: P1, a b c 10.260 10.450 11.271, angles 74.7 70.4 66.6, from DFT
substrate  face        film plane  cells, film:substrate  area (Å²)  film's strains (%)
Cu         (1 1 1)     (0 1 0)                      1:20      109.8  +2.69 -1.86
LiF        (0 0 1)     (0 0 1)                      1:12       94.9  -0.61 -3.00
SiC        (0 0 0 1)   (1 0 0)                      1:14      114.6  +2.67 -1.79
Au         (1 1 1)     (1 0 0)                      1:16      116.6  +3.00 -0.33
substrates that match: 4 of 29
```

```
S489: P1, a b c 10.206 10.634 10.677, angles 79.5 74.9 66.1, from DFT
substrate  face        film plane  cells, film:substrate  area (Å²)  film's strains (%)
MgO        (1 1 1)     (0 1 0)                      1:14      106.3  +1.66 -0.64
Au         (1 1 1)     (0 1 0)                      1:14      102.1  -0.36 -2.62
Ge         (1 1 1)     (1 0 0)                       1:8      110.7  +1.61 -2.37
GaAs       (1 1 1)     (1 0 0)                       1:8      110.6  +1.52 -2.46
substrates that match: 4 of 29
```

Those substrates' conventional cells, in Å, as relaxed in r²SCAN+rVV10:
```
MgO      Fm-3m     4.187 4.187 4.187
LiF      Fm-3m     3.977 3.977 3.977
SiC      P6_3mc    3.074 3.074 10.063
AlN      P6_3mc    3.101 3.101 4.969
Al2O3    R-3c      4.750 4.750 12.962
Ge       Fd-3m     5.654 5.654 5.654
GaAs     F-43m     5.649 5.649 5.649
Au       Fm-3m     4.103 4.103 4.103
Cu       Fm-3m     3.561 3.561 3.561
```
